# The statistical mechanics of CsAl3HgH12

The nominal charges in CsAl3HgH12 are Cs +1, Al +3, Hg +2 and H -1. This works out the orderings within each of its polymorphs, which polymorph is lowest at each temperature, and whether it would split into other compounds. These energies come from a learned interatomic potential, not from DFT, and are for static structures at zero pressure. Heights are in meV per atom above the lowest state that the search found. A structure is given by its space group, its conventional cell in Å and degrees, and one atom of each site, with its Wyckoff position and fractional coordinates. Wave vectors and meshes refer to the primitive cell that was calculated, which isn't always the one printed. An atom's neighbours are those within 1.2 times the distance of its nearest, with each distance scaled by the two atoms' covalent radii, and any within the sum of those radii.

## Exchanges

The energy in eV to exchange two atoms and relax, from the cheapest to the dearest exchange tried:
In S1, in a cell of 34 atoms: Al with Cs, 2.09 to 3.78; Al with Hg, 3.11 to 3.91; Cs with Hg, 0.07 to 0.14.
In S9, in a cell of 34 atoms: Al with Cs, 2.13 to 3.74; Al with Hg, 2.95 to 3.80; Cs with Hg, -0.08 to 0.26.
In S14, in a cell of 34 atoms: Al with Cs, 1.82 to 2.87; Al with Hg, 3.26 to 3.64; Cs with Hg, 0.03 to 0.09.

## Framework F1

Framework F1 was taken from state S1. In its cell of 34 atoms, Cs and Hg share sites, which gives 6 arrangements. With the shared sites taken as alike it has space group P1, and 1 symmetry operations map the cell on itself. Symmetry leaves 6 distinct ones, and all were relaxed.

At 300 K, kT = 0.02585 eV. For F1, the 6 largest terms g exp(−ΔE/kT), with ΔE in eV for the cell of 34 atoms above its lowest ordering, and g the number of arrangements that an ordering stands for:
1 × exp(−0.0000/0.02585) = 1
1 × exp(−0.0682/0.02585) = 0.07139
1 × exp(−0.1365/0.02585) = 0.005083
1 × exp(−0.1382/0.02585) = 0.004772
1 × exp(−0.3640/0.02585) = 7.684e-07
1 × exp(−0.3736/0.02585) = 5.296e-07
Z = 1.081, so F = −kT ln Z = -0.0020 eV for the cell, or -0.06 meV/atom. The mean ΔE is 0.0058 eV, so S = ln Z + ⟨ΔE⟩/kT = 0.078 + 0.223 = 0.301 k for the cell, against ln 6 = 1.792 k for a random arrangement.

At 900 K, kT = 0.07756 eV. For F1, the 6 largest terms g exp(−ΔE/kT), with ΔE in eV for the cell of 34 atoms above its lowest ordering, and g the number of arrangements that an ordering stands for:
1 × exp(−0.0000/0.07756) = 1
1 × exp(−0.0682/0.07756) = 0.4148
1 × exp(−0.1365/0.07756) = 0.1719
1 × exp(−0.1382/0.07756) = 0.1684
1 × exp(−0.3640/0.07756) = 0.009159
1 × exp(−0.3736/0.07756) = 0.008091
Z = 1.772, so F = −kT ln Z = -0.0444 eV for the cell, or -1.31 meV/atom. The mean ΔE is 0.0459 eV, so S = ln Z + ⟨ΔE⟩/kT = 0.572 + 0.592 = 1.165 k for the cell, against ln 6 = 1.792 k for a random arrangement.

For F1 against temperature: the mean energy and the free energy of the arrangements (meV/atom above the lowest state, without vibrations), their entropy and heat capacity (k per atom), the lowest ordering's share, and the Warren–Cowley parameters of nearest shared sites (Cs-Hg), which are negative where unlike neighbours are commoner than by chance. Where the atoms' sizes differ much, that shell can miss the longer bonds, and since the parameters are normalised by the overall composition they can then pass their usual bounds. An ordering's symmetry copies count as arrangements here. A random arrangement's entropy is 0.053 k per atom.
100 K: E 0.0, F 0.0, S 0.000, C 0.001, lowest 100%, α -0.50
200 K: E 0.0, F 0.0, S 0.003, C 0.010, lowest 98%, α -0.50
300 K: E +0.2, F -0.1, S 0.009, C 0.020, lowest 92%, α -0.50
450 K: E +0.5, F -0.2, S 0.018, C 0.025, lowest 81%, α -0.49
600 K: E +0.8, F -0.5, S 0.025, C 0.024, lowest 71%, α -0.47
750 K: E +1.1, F -0.9, S 0.031, C 0.021, lowest 63%, α -0.46
900 K: E +1.4, F -1.3, S 0.034, C 0.019, lowest 56%, α -0.45
1050 K: E +1.6, F -1.8, S 0.037, C 0.017, lowest 51%, α -0.44
1200 K: E +1.8, F -2.3, S 0.039, C 0.016, lowest 48%, α -0.43
1500 K: E +2.2, F -3.3, S 0.043, C 0.013, lowest 42%, α -0.42
1800 K: E +2.5, F -4.5, S 0.045, C 0.011, lowest 38%, α -0.41

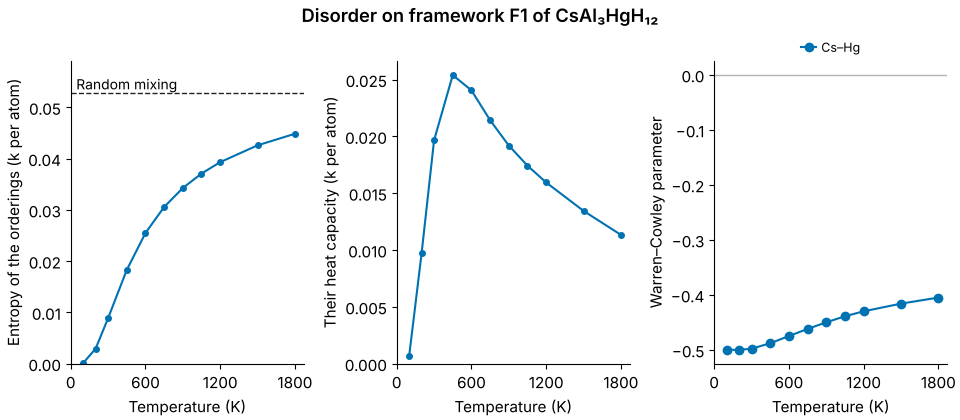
The orderings of framework F1 in equilibrium, without vibrations. Their entropy is 0.009 k per atom at 300 K and 0.034 at 900 K, against 0.053 for random mixing. A negative Warren–Cowley parameter means that unlike neighbours are commoner than by chance.

The lowest ordering of F1:
P1; a 5.783, b 7.853, c 9.288, α 81.3, β 89.9, γ 89.9
Cs 0.002 0.018 0.461
Cs 0.497 0.526 0.459
Al 0.500 0.189 0.196
Al 0.000 0.944 0.969
Al 0.000 0.319 0.084
Al 0.999 0.690 0.195
Al 0.501 0.444 0.969
Al 0.500 0.817 0.081
Hg 0.997 0.351 0.698
Hg 0.500 0.117 0.720
H 0.500 0.415 0.162
H 0.269 0.685 0.713
H 0.500 0.173 0.376
H 0.002 0.971 0.792
H 0.200 0.199 0.191
H 0.801 0.199 0.191
H 0.999 0.468 0.205
H 0.299 0.936 0.981
H 0.702 0.937 0.981
H 0.001 0.164 0.971
H 0.501 0.217 0.008
H 0.222 0.772 0.720
H 0.000 0.915 0.162
H 0.783 0.699 0.683
H 0.300 0.698 0.190
H 0.499 0.454 0.792
H 0.999 0.673 0.376
H 0.699 0.698 0.190
H 0.499 0.966 0.205
H 0.800 0.435 0.981
H 0.201 0.436 0.981
H 0.502 0.664 0.967
H 0.000 0.718 0.007
H 0.708 0.774 0.693
Cs has 10 H at 2.89–3.37 Å; Al has 6 H at 1.63–1.78 Å; H–H contacts of 0.75 Å.
Volume 12.26 Å³/atom. Energy 0.0 meV/atom.

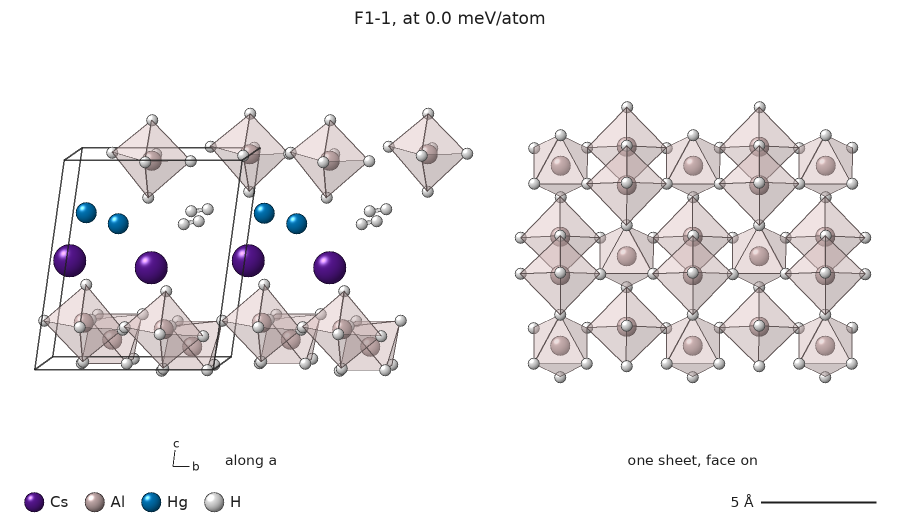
F1-1, at 0.0 meV/atom, seen along a (left) and as one sheet, face on (right), with its conventional cell outlined. Polyhedra are drawn round Al, and the bonds of Cs are left out.

The special quasirandom structure of F1, relaxed:
P1; a 5.795, b 7.771, c 9.520, α 93.4, β 90.1, γ 90.0
Cs 0.001 0.331 0.282
Cs 0.498 0.602 0.562
Al 0.499 0.209 0.800
Al 0.000 0.937 0.029
Al 0.999 0.320 0.907
Al 0.999 0.708 0.811
Al 0.500 0.433 0.024
Al 0.499 0.826 0.922
Hg 0.999 0.022 0.551
Hg 0.500 0.050 0.351
H 0.500 0.434 0.840
H 0.716 0.659 0.265
H 0.498 0.229 0.629
H 0.000 0.956 0.200
H 0.797 0.215 0.809
H 0.201 0.215 0.809
H 0.999 0.487 0.801
H 0.702 0.933 0.018
H 0.298 0.933 0.019
H 0.000 0.159 0.021
H 0.500 0.213 0.984
H 0.797 0.729 0.291
H 0.999 0.929 0.843
H 0.202 0.729 0.287
H 0.700 0.715 0.819
H 0.501 0.424 0.198
H 0.998 0.698 0.636
H 0.298 0.715 0.819
H 0.499 0.984 0.797
H 0.199 0.426 0.016
H 0.801 0.426 0.016
H 0.500 0.656 0.032
H 0.999 0.714 0.995
H 0.285 0.659 0.262
Cs has 10 H at 2.75–3.33 Å; Al has 6 H at 1.63–1.77 Å; H–H contacts of 0.75 Å.
Volume 12.59 Å³/atom. Energy +10.7 meV/atom.

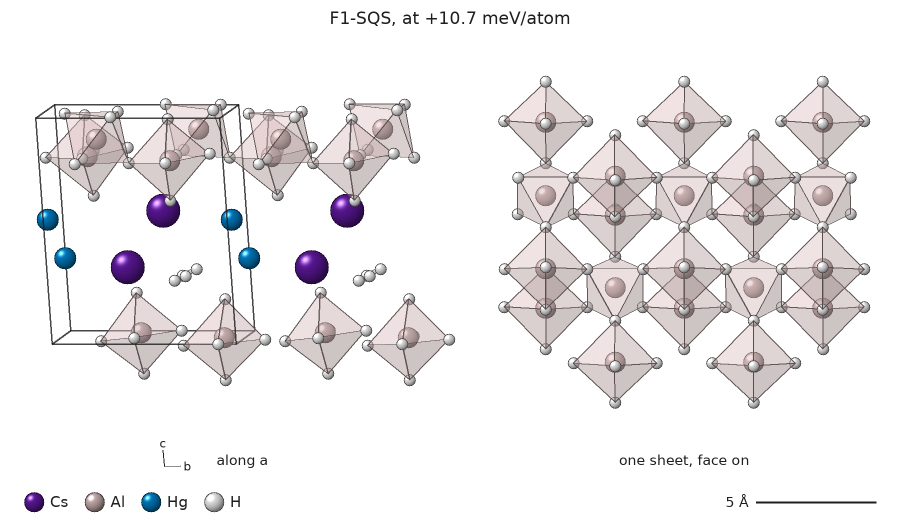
F1-SQS, at +10.7 meV/atom, seen along a (left) and as one sheet, face on (right), with its conventional cell outlined. Polyhedra are drawn round Al, and the bonds of Cs are left out.

## Framework F2

Framework F2 was taken from state S9. In its cell of 34 atoms, Cs and Hg share sites, which gives 6 arrangements. With the shared sites taken as alike it has space group P1, and 1 symmetry operations map the cell on itself. Symmetry leaves 6 distinct ones, and all were relaxed.

At 300 K, kT = 0.02585 eV. For F2, the 6 largest terms g exp(−ΔE/kT), with ΔE in eV for the cell of 34 atoms above its lowest ordering, and g the number of arrangements that an ordering stands for:
1 × exp(−0.0000/0.02585) = 1
1 × exp(−0.0963/0.02585) = 0.02412
1 × exp(−0.1003/0.02585) = 0.02066
1 × exp(−0.1265/0.02585) = 0.007493
1 × exp(−0.3067/0.02585) = 7.047e-06
1 × exp(−0.3115/0.02585) = 5.854e-06
Z = 1.052, so F = −kT ln Z = -0.0013 eV for the cell, or -0.04 meV/atom. The mean ΔE is 0.0051 eV, so S = ln Z + ⟨ΔE⟩/kT = 0.051 + 0.197 = 0.247 k for the cell, against ln 6 = 1.792 k for a random arrangement.

At 900 K, kT = 0.07756 eV. For F2, the 6 largest terms g exp(−ΔE/kT), with ΔE in eV for the cell of 34 atoms above its lowest ordering, and g the number of arrangements that an ordering stands for:
1 × exp(−0.0000/0.07756) = 1
1 × exp(−0.0963/0.07756) = 0.2889
1 × exp(−0.1003/0.07756) = 0.2744
1 × exp(−0.1265/0.07756) = 0.1957
1 × exp(−0.3067/0.07756) = 0.01917
1 × exp(−0.3115/0.07756) = 0.01802
Z = 1.796, so F = −kT ln Z = -0.0454 eV for the cell, or -1.34 meV/atom. The mean ΔE is 0.0510 eV, so S = ln Z + ⟨ΔE⟩/kT = 0.586 + 0.657 = 1.243 k for the cell, against ln 6 = 1.792 k for a random arrangement.

For F2 against temperature: the mean energy and the free energy of the arrangements (meV/atom above the lowest state, without vibrations), their entropy and heat capacity (k per atom), the lowest ordering's share, and the Warren–Cowley parameters of nearest shared sites (Cs-Hg), which are negative where unlike neighbours are commoner than by chance. Where the atoms' sizes differ much, that shell can miss the longer bonds, and since the parameters are normalised by the overall composition they can then pass their usual bounds. An ordering's symmetry copies count as arrangements here. A random arrangement's entropy is 0.053 k per atom.
100 K: E +1.7, F +1.7, S 0.000, C 0.000, lowest 100%, α -0.50
200 K: E +1.7, F +1.6, S 0.001, C 0.007, lowest 99%, α -0.50
300 K: E +1.8, F +1.6, S 0.007, C 0.022, lowest 95%, α -0.49
450 K: E +2.2, F +1.4, S 0.018, C 0.030, lowest 83%, α -0.47
600 K: E +2.5, F +1.1, S 0.027, C 0.028, lowest 72%, α -0.45
750 K: E +2.9, F +0.8, S 0.033, C 0.024, lowest 63%, α -0.43
900 K: E +3.2, F +0.3, S 0.037, C 0.020, lowest 56%, α -0.42
1050 K: E +3.4, F -0.2, S 0.039, C 0.018, lowest 50%, α -0.41
1200 K: E +3.6, F -0.7, S 0.042, C 0.015, lowest 46%, α -0.40
1500 K: E +4.0, F -1.8, S 0.045, C 0.012, lowest 40%, α -0.39
1800 K: E +4.2, F -3.0, S 0.047, C 0.010, lowest 36%, α -0.38

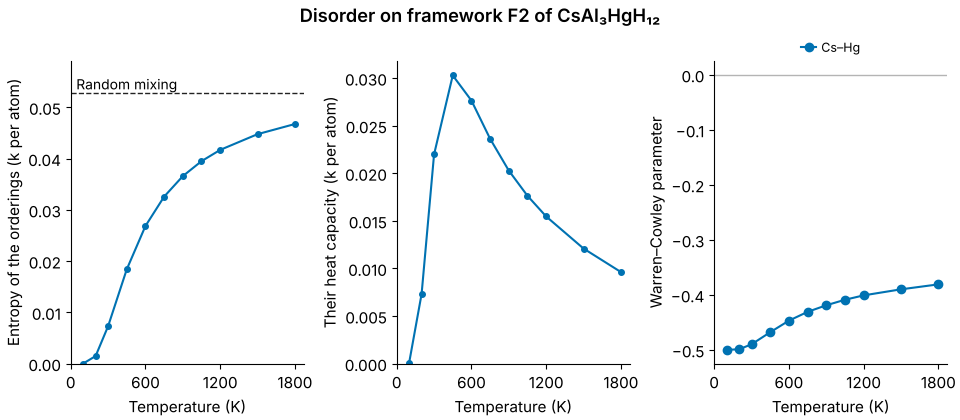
The orderings of framework F2 in equilibrium, without vibrations. Their entropy is 0.007 k per atom at 300 K and 0.037 at 900 K, against 0.053 for random mixing. A negative Warren–Cowley parameter means that unlike neighbours are commoner than by chance.

The lowest ordering of F2:
P1; a 5.798, b 7.825, c 10.094, α 73.2, β 73.4, γ 90.0
Cs 0.802 0.042 0.063
Cs 0.934 0.682 0.799
Al 0.671 0.544 0.319
Al 0.116 0.604 0.431
Al 0.058 0.171 0.549
Al 0.171 0.042 0.323
Al 0.613 0.108 0.437
Al 0.559 0.673 0.545
Hg 0.320 0.766 0.028
Hg 0.432 0.210 0.801
H 0.760 0.634 0.141
H 0.105 0.371 0.047
H 0.361 0.169 0.539
H 0.008 0.423 0.080
H 0.654 0.751 0.355
H 0.577 0.468 0.508
H 0.966 0.545 0.327
H 0.673 0.324 0.315
H 0.369 0.546 0.327
H 0.557 0.892 0.551
H 0.765 0.170 0.539
H 0.471 0.598 0.724
H 0.258 0.108 0.146
H 0.580 0.419 0.079
H 0.863 0.666 0.537
H 0.265 0.666 0.537
H 0.153 0.246 0.359
H 0.076 0.963 0.513
H 0.466 0.045 0.332
H 0.171 0.821 0.320
H 0.866 0.046 0.332
H 0.056 0.390 0.553
H 0.520 0.376 0.038
H 0.970 0.082 0.727
Cs has 11 H at 2.83–3.33 Å; Al has 6 H at 1.64–1.77 Å; H–H contacts of 0.75 Å.
Volume 12.31 Å³/atom. Energy +1.7 meV/atom.

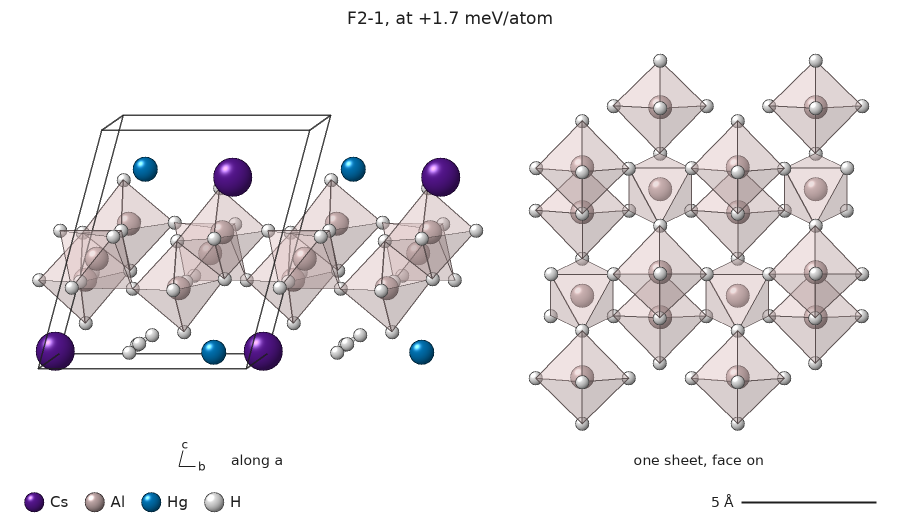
F2-1, at +1.7 meV/atom, seen along a (left) and as one sheet, face on (right), with its conventional cell outlined. Polyhedra are drawn round Al, and the bonds of Cs are left out.

The special quasirandom structure of F2, relaxed:
P1; a 5.788, b 7.793, c 9.849, α 92.3, β 107.0, γ 90.0
Cs 0.699 0.352 0.057
Cs 0.572 0.872 0.806
Al 0.333 0.461 0.326
Al 0.891 0.365 0.441
Al 0.939 0.770 0.538
Al 0.828 0.968 0.316
Al 0.380 0.864 0.421
Al 0.445 0.263 0.551
Hg 0.193 0.061 0.046
Hg 0.077 0.415 0.814
H 0.246 0.427 0.152
H 0.928 0.730 0.085
H 0.634 0.773 0.529
H 0.990 0.669 0.047
H 0.352 0.246 0.365
H 0.427 0.482 0.515
H 0.037 0.457 0.334
H 0.328 0.681 0.315
H 0.637 0.457 0.334
H 0.439 0.039 0.541
H 0.234 0.772 0.529
H 0.533 0.268 0.726
H 0.740 0.965 0.139
H 0.399 0.668 0.051
H 0.142 0.271 0.543
H 0.740 0.270 0.542
H 0.844 0.750 0.349
H 0.920 0.985 0.500
H 0.531 0.961 0.321
H 0.832 0.190 0.322
H 0.129 0.960 0.320
H 0.942 0.549 0.546
H 0.498 0.731 0.085
H 0.026 0.799 0.713
Cs has 11 H at 2.84–3.33 Å; Al has 6 H at 1.65–1.78 Å; H–H contacts of 0.75 Å.
Volume 12.48 Å³/atom. Energy +5.4 meV/atom.

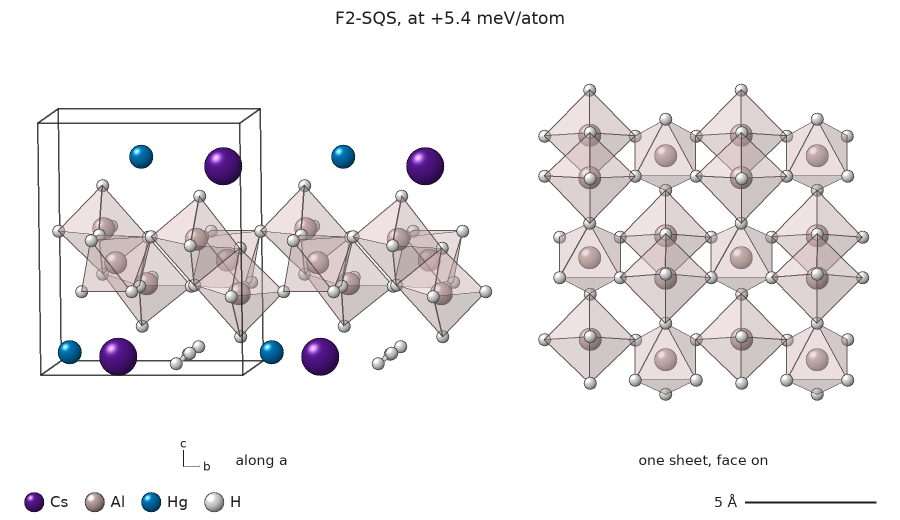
F2-SQS, at +5.4 meV/atom, seen along a (left) and as one sheet, face on (right), with its conventional cell outlined. Polyhedra are drawn round Al, and the bonds of Cs are left out.

## Framework F3

Framework F3 was taken from state S14. In its cell of 34 atoms, Cs and Hg share sites, which gives 6 arrangements. With the shared sites taken as alike it has space group P21/m, and 4 symmetry operations map the cell on itself. Symmetry leaves 4 distinct ones, and all were relaxed. In 1 the atoms left the framework as they relaxed.

At 300 K, kT = 0.02585 eV. For F3, the 4 largest terms g exp(−ΔE/kT), with ΔE in eV for the cell of 34 atoms above its lowest ordering, and g the number of arrangements that an ordering stands for:
1 × exp(−0.0000/0.02585) = 1
1 × exp(−0.0006/0.02585) = 0.9753
2 × exp(−0.0307/0.02585) = 0.6091
2 × exp(−0.0894/0.02585) = 0.06301
Z = 2.647, so F = −kT ln Z = -0.0252 eV for the cell, or -0.74 meV/atom. The mean ΔE is 0.0094 eV, so S = ln Z + ⟨ΔE⟩/kT = 0.974 + 0.365 = 1.339 k for the cell, against ln 6 = 1.792 k for a random arrangement.

At 900 K, kT = 0.07756 eV. For F3, the 4 largest terms g exp(−ΔE/kT), with ΔE in eV for the cell of 34 atoms above its lowest ordering, and g the number of arrangements that an ordering stands for:
2 × exp(−0.0307/0.07756) = 1.346
1 × exp(−0.0000/0.07756) = 1
1 × exp(−0.0006/0.07756) = 0.9917
2 × exp(−0.0894/0.07756) = 0.6317
Z = 3.969, so F = −kT ln Z = -0.1069 eV for the cell, or -3.14 meV/atom. The mean ΔE is 0.0248 eV, so S = ln Z + ⟨ΔE⟩/kT = 1.379 + 0.320 = 1.698 k for the cell, against ln 6 = 1.792 k for a random arrangement.

For F3 against temperature: the mean energy and the free energy of the arrangements (meV/atom above the lowest state, without vibrations), their entropy and heat capacity (k per atom), the lowest ordering's share, and the Warren–Cowley parameters of nearest shared sites (Cs-Hg), which are negative where unlike neighbours are commoner than by chance. Where the atoms' sizes differ much, that shell can miss the longer bonds, and since the parameters are normalised by the overall composition they can then pass their usual bounds. An ordering's symmetry copies count as arrangements here. A random arrangement's entropy is 0.053 k per atom.
100 K: E +5.7, F +5.5, S 0.024, C 0.010, lowest 50%, α -0.03; 47% has left the framework
200 K: E +5.8, F +5.2, S 0.033, C 0.015, lowest 43%, α -0.15; 42% has left the framework
300 K: E +5.9, F +4.9, S 0.039, C 0.014, lowest 38%, α -0.23; 37% has left the framework
450 K: E +6.1, F +4.4, S 0.045, C 0.011, lowest 32%, α -0.29; 32% has left the framework
600 K: E +6.2, F +3.8, S 0.047, C 0.008, lowest 29%, α -0.32; 29% has left the framework
750 K: E +6.3, F +3.1, S 0.049, C 0.006, lowest 27%, α -0.33; 27% has left the framework
900 K: E +6.4, F +2.5, S 0.050, C 0.005, lowest 25%, α -0.34; 25% has left the framework
1050 K: E +6.4, F +1.9, S 0.051, C 0.004, lowest 24%, α -0.34; 24% has left the framework
1200 K: E +6.5, F +1.2, S 0.051, C 0.003, lowest 23%, α -0.34; 23% has left the framework
1500 K: E +6.5, F -0.1, S 0.052, C 0.002, lowest 22%, α -0.34; 22% has left the framework
1800 K: E +6.6, F -1.5, S 0.052, C 0.001, lowest 21%, α -0.34; 21% has left the framework

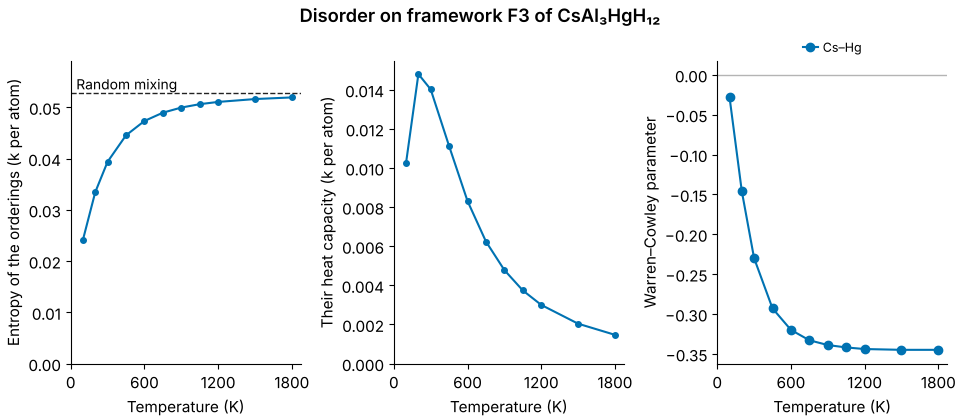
The orderings of framework F3 in equilibrium, without vibrations. Their entropy is 0.039 k per atom at 300 K and 0.050 at 900 K, against 0.053 for random mixing. A negative Warren–Cowley parameter means that unlike neighbours are commoner than by chance; up to 47% of the weight is on orderings that left the framework.

The lowest ordering of F3:
P1; a 5.771, b 7.694, c 10.993, α 109.7, β 90.1, γ 90.0
Cs 0.754 0.970 0.590
Cs 0.256 0.225 0.242
Al 0.255 0.197 0.815
Al 0.755 0.998 0.018
Al 0.755 0.351 0.919
Al 0.755 0.688 0.813
Al 0.256 0.507 0.019
Al 0.255 0.844 0.913
Hg 0.756 0.595 0.268
Hg 0.254 0.602 0.564
H 0.255 0.432 0.850
H 0.255 0.867 0.350
H 0.255 0.131 0.655
H 0.756 0.064 0.177
H 0.554 0.201 0.825
H 0.955 0.202 0.825
H 0.754 0.463 0.808
H 0.456 0.993 0.007
H 0.256 0.559 0.176
H 0.756 0.227 0.024
H 0.055 0.993 0.008
H 0.255 0.948 0.412
H 0.755 0.929 0.848
H 0.755 0.329 0.483
H 0.754 0.636 0.656
H 0.255 0.266 0.985
H 0.054 0.698 0.823
H 0.456 0.699 0.823
H 0.254 0.968 0.809
H 0.956 0.496 0.010
H 0.555 0.496 0.010
H 0.256 0.732 0.025
H 0.755 0.762 0.983
H 0.755 0.249 0.421
Cs has 8 H at 2.84–3.35 Å; Al has 6 H at 1.64–1.76 Å; H–H contacts of 0.75 Å.
Volume 13.51 Å³/atom. Energy +5.7 meV/atom.

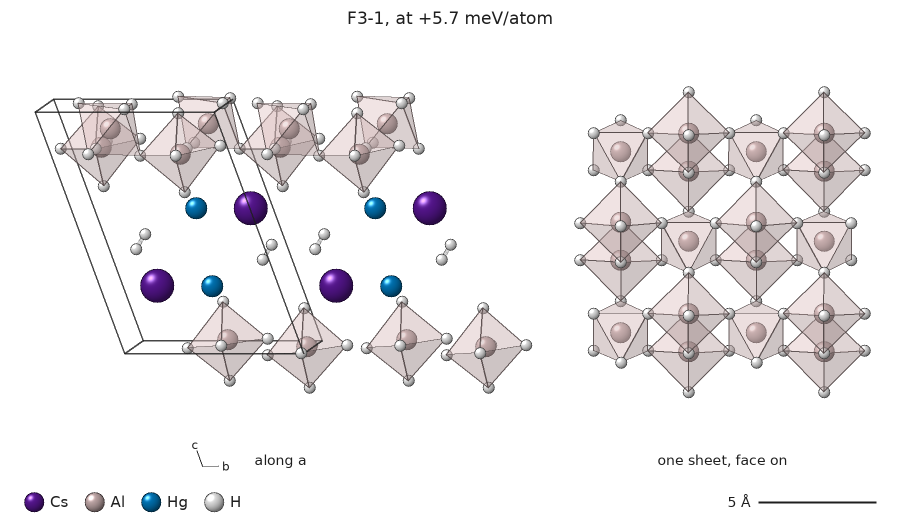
F3-1, at +5.7 meV/atom, seen along a (left) and as one sheet, face on (right), with its conventional cell outlined. Polyhedra are drawn round Al, and the bonds of Cs are left out.

The special quasirandom structure of F3, relaxed:
P1; a 5.771, b 7.688, c 11.033, α 109.9, β 90.0, γ 90.0
Cs 0.755 0.275 0.758
Cs 0.256 0.529 0.408
Al 0.256 0.812 0.186
Al 0.755 0.992 0.980
Al 0.756 0.656 0.086
Al 0.756 0.303 0.184
Al 0.255 0.501 0.982
Al 0.256 0.148 0.080
Hg 0.756 0.900 0.435
Hg 0.255 0.905 0.731
H 0.256 0.571 0.152
H 0.256 0.255 0.581
H 0.256 0.865 0.343
H 0.755 0.939 0.823
H 0.555 0.802 0.177
H 0.956 0.802 0.177
H 0.756 0.532 0.190
H 0.456 0.002 0.990
H 0.255 0.435 0.823
H 0.755 0.767 0.975
H 0.055 0.002 0.990
H 0.256 0.175 0.519
H 0.756 0.067 0.149
H 0.756 0.549 0.586
H 0.756 0.369 0.343
H 0.256 0.737 0.018
H 0.055 0.298 0.174
H 0.456 0.298 0.174
H 0.256 0.037 0.191
H 0.956 0.506 0.992
H 0.555 0.506 0.993
H 0.255 0.272 0.976
H 0.756 0.233 0.015
H 0.756 0.630 0.648
Cs has 8 H at 2.84–3.35 Å; Al has 6 H at 1.64–1.76 Å; H–H contacts of 0.75 Å.
Volume 13.54 Å³/atom. Energy +5.7 meV/atom.

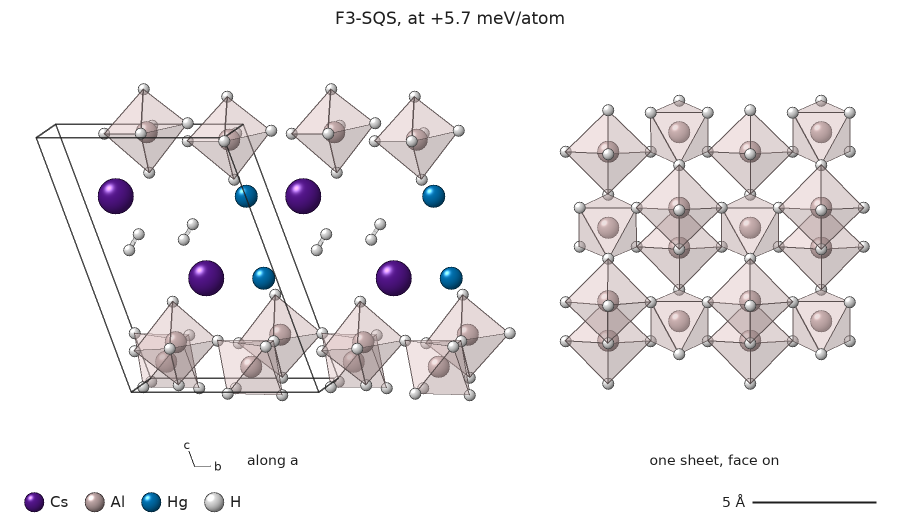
F3-SQS, at +5.7 meV/atom, seen along a (left) and as one sheet, face on (right), with its conventional cell outlined. Polyhedra are drawn round Al, and the bonds of Cs are left out.

## Competing phases

86 phases of these elements were relaxed in the same potential. They are known or predicted structures, some with an element swapped. The lowest mixture of them with the composition CsAl3HgH12, by shares of the atoms, with formation energies in eV per atom:
0.0588 of Hg (P-1), -0.0103
0.4706 of AlH3 (R-3c), -0.0561
0.3529 of CsAlH4 (I41/amd), -0.2823
0.1176 of H2 (P21), -0.0008
The mixture's formation energy is -0.1267 and that of the lowest state of CsAl3HgH12 is -0.0902 eV per atom, so the crystal lies 36.5 meV/atom above the mixture at 0 K, without zero-point energy. At 0 K in this potential, CsAl3HgH12 is unstable against decomposition into Hg, AlH3, CsAlH4 and H2. A competing phase that the list lacks would raise that height.

Other phases, with the space group that each started in, its formation energy in eV per atom and its height in meV per atom above that mixture's plane:
CsAlH4 (Pnma) -0.282, 0
H2 (P63/mmc) 0.000, +1
H2 (I4/mmm) 0.000, +1
AlH3 (Cmcm) -0.046, +10
Cs2Hg27 (Im-3) -0.098, +13
CsHg11 (Pm-3m) -0.118, +14
Hg (I4/mmm) 0.004, +15
Hg (P6/mmm) 0.006, +16
AlH3 (Fd-3m) -0.036, +20
CsAlH4 (P21/c) -0.262, +20
CsHg13 (Fm-3c) -0.092, +22
CsHg8 (I4/mmm) -0.141, +32
Cs3Al2H9 (P63/mmc) -0.314, +33
Cs3Hg20 (Pm-3n) -0.167, +33
Cs2Hg17 (R-3m) -0.128, +36
AlH5 (P2/m) 0.001, +39
AlH4 (C2/m) 0.001, +46
CsHg6 (Pnma) -0.170, +49
CsHg5 (P6/mmm) -0.177, +76
CsHg5 (P6/mmm) -0.174, +79
CsHg4 (I4/mmm) -0.216, +86
CsHg8 (I4/mmm) -0.086, +87
Cs5Hg19 (I4/m) -0.225, +89
Cs2AlH5 (Pmn21) -0.306, +89
Cs7Hg31 (P-6m2) -0.185, +94
AlHg4 (Im-3m) 0.047, +99
Cs3Hg11 (Immm) -0.217, +106
Cs2Hg7 (P-3m1) -0.224, +110
Cs2AlH5 (I4mm) -0.281, +114
CsHg7 (P-6m2) -0.078, +115
Cs2Hg13 (R-3m) -0.072, +133
Cs3Hg13 (Amm2) -0.146, +137
CsHg3 (P63/mmc) -0.210, +165
CsAlH2 (Cmcm) -0.247, +176
Cs3AlH6 (Immm) -0.284, +179
Cs3Hg8 (Immm) -0.228, +180
Cs2Hg5 (C2/m) -0.235, +191
CsHg3 (I4/mmm) -0.154, +220
Al (Fm-3m) 0.000, +222
Cs3AlH6 (R-3) -0.234, +229
CsHg2 (Imma) -0.265, +232
CsHg3 (Pm-3m) -0.141, +234
Al (P63/mmc) 0.014, +236
Cs2HgH4 (Pnma) -0.180, +241
CsHg2 (P6/mmm) -0.243, +254
Al (P63/mmc) 0.035, +257
CsH3 (Cmcm) -0.088, +280
Cs3HgH5 (I4/mcm) -0.197, +294
Cs3Hg5 (Cmcm) -0.252, +305
Al (Im-3m) 0.105, +327
Cs2Hg3 (C2/m) -0.245, +348
CsH2 (C2/m) -0.133, +357
Cs2Hg3 (Cmce) -0.231, +363
Cs3Hg4 (Immm) -0.233, +403
CsH (Fm-3m) -0.233, +501
CsHg (P-1) -0.223, +516
CsHg (Cmcm) -0.223, +516
CsH (Pm-3m) -0.217, +518
CsAl3 (I-4m2) -0.007, +527
CsHg (Cmcm) -0.194, +545
CsHg (Pm-3m) -0.188, +551
Cs6H5 (C2/m) -0.165, +636
Cs5Hg4 (C2/m) -0.162, +659
Cs6Hg5 (C2/m) -0.134, +671
Cs4Hg3 (R-3m) -0.153, +690
Cs2Al3 (I4/mmm) -0.014, +707
Cs8Al11 (R-3c) 0.027, +774
Cs2Hg (C2/m) -0.118, +865
Cs2H (C2/m) -0.084, +895
Cs5H (C2/c) -0.013, +1211
Cs6Hg (P-31m) -0.040, +1220
Cs13Hg2 (P-1) -0.037, +1236
Cs8H (P-3m1) -0.008, +1297
Cs8Hg (I4/mmm) 0.008, +1314
Cs12Hg (Im-3) 0.020, +1376
Cs15Hg (P-6m2) 0.023, +1400
Cs (Im-3m) 0.000, +1468
Cs (P63/mmc) 0.001, +1470
Cs (Pbcm) 0.001, +1470

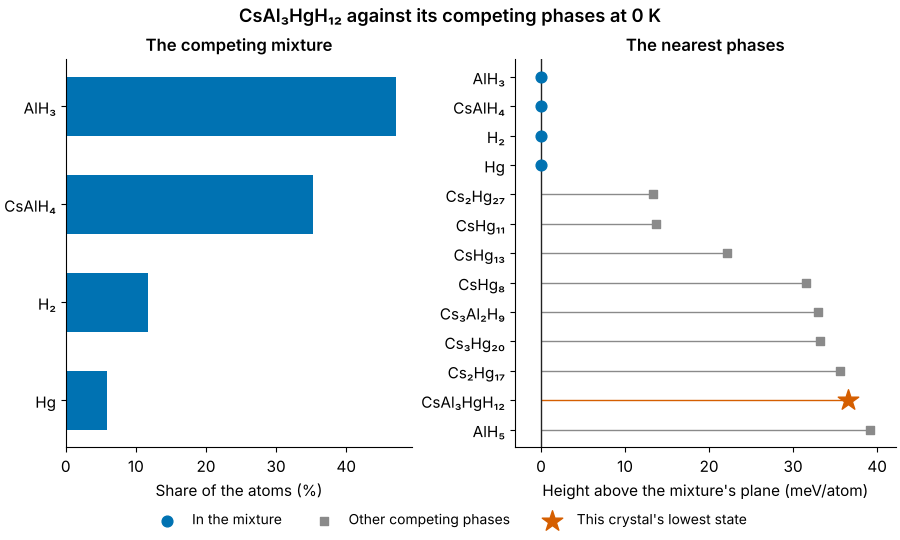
At 0 K the lowest state of CsAl3HgH12 lies 36.5 meV/atom above the lowest mixture of the competing phases that were tried, which by shares of the atoms is 47% AlH3, 35% CsAlH4, 12% H2 and 5.9% Hg. On the right, the lowest form of each nearby phase is set against a plane through the mixture's energies.

## The polymorphs against temperature

A polymorph is one ordered structure, or one framework with all its orderings, and states of nearly the same structure count as one. Its free energy is its static energy, with the free energy of its own orderings if it has any, plus harmonic vibrations, which for a framework are interpolated between those of up to three orderings. The symmetry copies of a framework's lowest ordering don't count as entropy in it, though some may remain where its symmetry wasn't found. Polymorphs don't mix: at each temperature the crystal takes the one of lowest free energy. The harmonic estimate flatters floppy frameworks, above all when hot, and knows nothing of melting. Orderings are worked out for only a few frameworks at most, so any other polymorph has no entropy of mixing, and its free energy is an upper bound.

The polymorphs in order of free energy at 300 K, with the space group (at a tolerance of its own, so it can differ from the other tables') and the volume in Å³/atom of the lowest state, and the energy in meV per atom above the products: static, and then the free energy at 100, 300, 600 and 900 K:
F1, P1, 12.26: +36.5; +59.4, +117.9, +225.3, +364.6 (orderings of one framework)
F2, P1, 12.31: +38.2; +62.0, +121.0, +229.3, +369.6 (orderings of one framework)
F3, P21/m, 13.51: +42.2; +65.2, +121.4, +225.4, +361.6 (orderings of one framework)
S109, P1, 13.41: +49.1; +66.9, +121.6, +221.9, +353.9 (soft modes, so its free energy is rough)
S21, P1, 13.19: +42.4; +65.1, +122.0, +227.3, +364.7 (its lowest state is S20)
S35, P1, 12.45: +43.1; +64.7, +122.4, +228.8, +367.2
S39, P1, 13.44: +44.0; +66.4, +122.7, +227.0, +363.5 (its lowest state is S38)
S41, P1, 13.45: +44.0; +66.8, +123.4, +228.4, +365.6
S17, P1, 12.63: +42.2; +65.6, +123.6, +230.8, +370.2
S51, P1, 13.05: +44.8; +66.8, +123.6, +228.5, +365.6
S52, P1, 13.90: +44.9; +67.8, +123.8, +228.0, +364.4
S77, P1, 13.82: +46.2; +68.1, +123.8, +227.2, +362.8
S47, P1, 12.37: +44.2; +66.1, +124.0, +230.6, +369.4
S118, P1, 13.30: +52.0; +70.0, +125.1, +226.0, +358.7 (soft modes, so its free energy is rough)
S19, P1, 12.43: +42.4; +67.1, +126.4, +236.0, +378.0
S30, P1, 12.44: +42.6; +67.3, +126.5, +236.1, +377.9
S323, P1, 14.32: +60.6; +74.8, +126.9, +222.2, +348.9 (soft modes, so its free energy is rough)
S144, P1, 13.91: +55.2; +72.9, +127.7, +227.9, +359.9 (soft modes, so its free energy is rough)
S230, P1, 13.96: +58.5; +74.2, +127.8, +225.7, +355.0 (soft modes, so its free energy is rough)
S132, Cm, 12.50: +54.4; +74.4, +131.7, +237.0, +374.2
S962, P1, 15.85: +73.4; +82.8, +131.8, +220.7, +340.4 (soft modes, so its free energy is rough)
S992, Pm, 16.12: +73.6; +83.2, +131.9, +220.4, +339.7 (its lowest state is S976; soft modes, so its free energy is rough)
S838, P1, 15.28: +71.8; +82.2, +131.9, +222.2, +343.3 (soft modes, so its free energy is rough)
S1192, P1, 15.57: +75.7; +84.4, +132.2, +219.2, +337.1 (soft modes, so its free energy is rough)
S1182, P1, 16.52: +75.7; +84.6, +132.2, +219.1, +336.7 (soft modes, so its free energy is rough)
S1352, P1, 16.01: +77.0; +85.5, +132.8, +218.9, +336.0 (soft modes, so its free energy is rough)
S991, P1, 16.09: +73.8; +84.0, +133.0, +222.2, +342.3 (soft modes, so its free energy is rough)
S1129, P1, 15.81: +75.2; +84.5, +133.1, +221.5, +340.8 (soft modes, so its free energy is rough)
S1102, P1, 15.24: +74.9; +84.2, +133.5, +222.8, +342.8 (soft modes, so its free energy is rough)
S1231, P1, 15.53: +76.0; +85.2, +134.0, +222.6, +342.2 (soft modes, so its free energy is rough)
S1177, P1, 16.39: +75.6; +85.5, +134.3, +223.1, +342.7 (soft modes, so its free energy is rough)
S1210, P1, 15.92: +75.8; +85.6, +134.4, +223.2, +342.8 (soft modes, so its free energy is rough)
S1338, P1, 15.68: +76.9; +86.1, +134.4, +222.4, +341.1 (soft modes, so its free energy is rough)
The gases considered don't include Cs vapour, so the hot values may put the products too high, and the crystal too stable.

Would CsAl3HgH12 split into other compounds? At each temperature in K, its lowest polymorph, that polymorph's free energy in meV per atom above the products', so that it splits where this is positive, and the reaction:
0 (static): S1, +36.5; CsAl3HgH12 → Hg + 2 AlH3 + CsAlH4 + 2 H (as solid H2)
100: F1, +59.4; CsAl3HgH12 → Hg + 2 Al + CsAlH4 + 4 H2 (gas)
200: F1, +86.6; 11 CsAl3HgH12 → 23 Al + CsHg11 + 10 CsAlH4 + 46 H2 (gas)
300: F1, +117.9; 20 CsAl3HgH12 → Cs3Hg20 + 43 Al + 17 CsAlH4 + 86 H2 (gas)
450: F1, +168.8; 7 CsAl3HgH12 → 16 Al + 5 CsAlH4 + Cs2Hg7 + 32 H2 (gas)
600: S1352, +218.9; 2 CsAl3HgH12 → CsHg2 + 5 Al + CsAlH4 + 10 H2 (gas)
750: S1352, +274.1; CsAl3HgH12 → CsHg + 3 Al + 6 H2 (gas)
900: S1352, +336.0; CsAl3HgH12 → Cs + 3 Al + 6 H2 (gas) + Hg (gas)
The gases considered don't include Cs vapour, so the hot rows may put the products too high, and the crystal too stable.

In this potential, at 100 K CsAl3HgH12 is unstable, and would split into Al, CsAlH4, Hg and H2 gas; at 200 K it is unstable, and would split into Al, CsAlH4, CsHg11 and H2 gas; at 300 K it is unstable, and would split into Al, Cs3Hg20, CsAlH4 and H2 gas; at 450 K it is unstable, and would split into Al, Cs2Hg7, CsAlH4 and H2 gas; at 600 K it is unstable, and would split into Al, CsAlH4, CsHg2 and H2 gas; at 750 K it is unstable, and would split into Al, CsHg and H2 gas; at 900 K it is unstable, and would split into Al, Cs, H2 gas and Hg gas. The products are the lowest mixture of the competing phases at each temperature, as ordered harmonic solids or ideal gases at 1 bar. There are no liquids, so a temperature at which a gas appears is rough. They form no solid solutions, which flatters a hot crystal. Nothing here says how fast it would split. Among the products at 0 K, CsAlH4 came from a known structure with an element swapped. Hg, CsAlH4 and H2 had over 1% of imaginary modes in a small supercell, which were counted as real, so the products' free energy is rough.

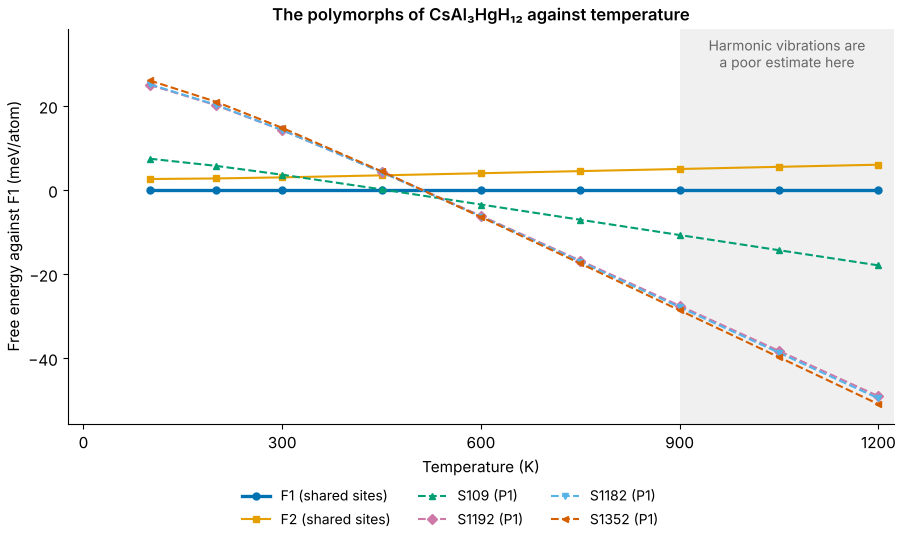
The free energies of the 6 polymorphs that come nearest to the lowest at some temperature up to 900 K, each with harmonic vibrations and any orderings of its own. The lowest is F1 from 100 to 450 K and S1352 from 600 to 900 K. The next is F2 at 300 K, 3.0 meV/atom higher, and S1182 at 900 K, 0.7 meV/atom higher. Dashed lines are rough: S109, S1192, S1182 and S1352 owe much to soft modes, where the harmonic estimate is poor.

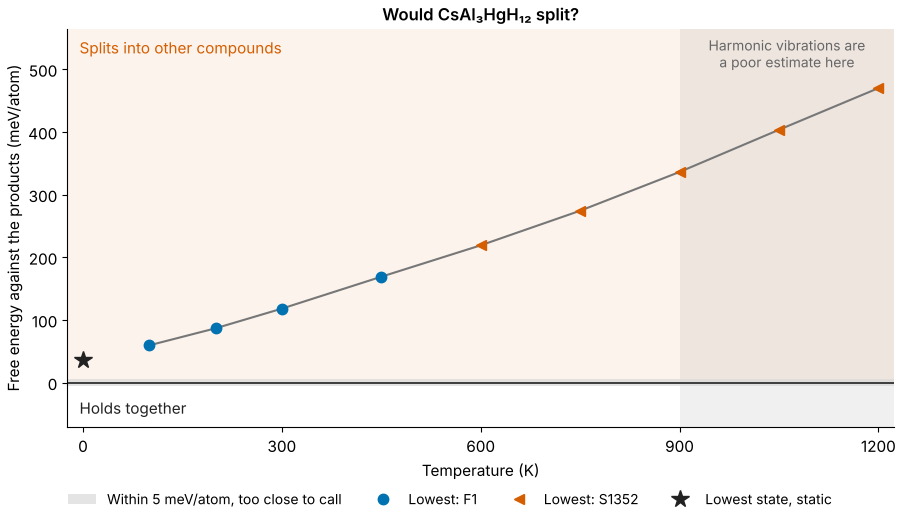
The free energy of the lowest polymorph against the lowest products at each temperature, in the learned potential with harmonic vibrations on both sides. It lies at +117.9 meV/atom at 300 K and +336.0 at 900 K. S1352 owes much to soft modes, where the harmonic estimate is poor. The products are Al, Cs3Hg20, CsAlH4 and H2 gas at 300 K, and Al, Cs, H2 gas and Hg gas at 900 K. They form no solid solutions, and nothing is allowed to melt.
